# Charges and bonding: CsZnCuF4, polymorph S1

The nominal charges in CsZnCuF4 are Cs +1, Zn +2, Cu +1 and F -1.

It is one ordered structure, in space group P-1.

Bader's analysis divides space at the surfaces across which the electron density has no gradient, so that each nucleus has a basin. The basins were found in the density of all electrons, rebuilt from the projector-augmented waves, with the weights of Yu and Trinkle in critic2. The smooth valence density was then added up in them, since a grid can't resolve the cusps at the nuclei.

The cell has 28 atoms, and these vectors in Å, which fix the axes x, y and z and all fractional coordinates: a₁ = (6.1881, 0.0153, 0.0060); a₂ = (-0.0112, 7.2429, -0.1047); a₃ = (0.0034, -0.5237, 10.0576). The density is that of r²SCAN+rVV10 in VASP at 600 eV, on a 3×3×2 mesh of k-points, and is tabulated on a grid of 108×128×180 points.

```
       N       E                     dE             d eps       ncg     rms          rms(c)
DAV:   1    -0.292283102510E+03   -0.29228E+03   -0.98223E+00  4640   0.465E+01    0.106E+01
DAV:   2    -0.292009652200E+03    0.27345E+00   -0.76632E+00  4416   0.502E+01    0.875E+00
DAV:   3    -0.291550432998E+03    0.45922E+00   -0.17679E+00  3704   0.162E+01    0.267E+00
DAV:   4    -0.291542450352E+03    0.79826E-02   -0.25972E-01  4984   0.553E+00    0.173E+00
DAV:   5    -0.291545366454E+03   -0.29161E-02   -0.72607E-02  5184   0.244E+00    0.111E+00
DAV:   6    -0.291543835060E+03    0.15314E-02   -0.23248E-02  4880   0.196E+00    0.391E-01
DAV:   7    -0.291543491098E+03    0.34396E-03   -0.95112E-03  4480   0.108E+00    0.174E-01
DAV:   8    -0.291543681974E+03   -0.19088E-03   -0.29427E-03  5336   0.354E-01    0.173E-01
DAV:   9    -0.291543652780E+03    0.29195E-04   -0.39072E-04  4736   0.289E-01    0.538E-02
DAV:  10    -0.291543634302E+03    0.18477E-04   -0.13204E-04  3280   0.108E-01    0.207E-02
DAV:  11    -0.291543635588E+03   -0.12859E-05   -0.19804E-05  2440   0.556E-02
   1 F= -.29154364E+03 E0= -.29154364E+03  d E =-.159817E-16
```

This is critic2's table, with the atoms in order of atomic number. Volumes are in bohr³, each of 0.14818 Å³. The last column has the valence electrons in each basin, and the columns cp, ncp and mult, which label the sites, aren't used. Nor are Pop and Lap, the sums of the whole density and its Laplacian, which the cusps spoil.

```
* Integrated atomic properties
# Integrable properties 1 to 4
# Id   cp   ncp   Name  Z   mult     Volume            Pop             Lap          electrons
  1    1    1      F    9   --   8.96251117E+01  9.78810175E+00  3.77112380E-01  7.75904395E+00
  2    2    2      F    9   --   9.17284476E+01  9.85683450E+00  1.41012383E-01  7.74295169E+00
  3    3    3      F    9   --   9.35056963E+01  9.73064867E+00 -5.61830112E-02  7.75282531E+00
  4    4    3      F    9   --   9.35056963E+01  9.73064867E+00 -5.61830164E-02  7.75282531E+00
  5    5    4      F    9   --   8.89201524E+01  9.77446422E+00 -2.79844024E-01  7.78446514E+00
  6    6    5      F    9   --   8.89262833E+01  9.79705482E+00 -3.88220940E-01  7.78438525E+00
  7    7    4      F    9   --   8.89201524E+01  9.77446422E+00 -2.79844024E-01  7.78446514E+00
  8    8    5      F    9   --   8.89262833E+01  9.79705482E+00 -3.88220942E-01  7.78438525E+00
  9    9    6      F    9   --   9.44973773E+01  9.90902511E+00 -4.76934609E-02  7.79801278E+00
  10   10   6      F    9   --   9.44973773E+01  9.90902511E+00 -4.76934612E-02  7.79801278E+00
  11   11   7      F    9   --   9.15365865E+01  9.71247733E+00  3.32382203E-01  7.74323043E+00
  12   12   2      F    9   --   9.17284476E+01  9.85683450E+00  1.41012385E-01  7.74295169E+00
  13   13   7      F    9   --   9.15365865E+01  9.71247733E+00  3.32382202E-01  7.74323043E+00
  14   14   8      F    9   --   9.37606246E+01  9.85049509E+00  4.96185653E-02  7.79175968E+00
  15   15   8      F    9   --   9.37606246E+01  9.85049509E+00  4.96185654E-02  7.79175968E+00
  16   16   1      F    9   --   8.96251117E+01  9.78810175E+00  3.77112380E-01  7.75904395E+00
  17   17   9      Cu   29  --   1.20281996E+02  5.32611167E+01 -1.17695234E-01  1.03704348E+01
  18   18   10     Cu   29  --   1.20447956E+02  5.32607948E+01 -4.40695042E-01  1.03698188E+01
  19   19   11     Cu   29  --   1.13614371E+02  2.76851824E+01  1.38345841E-01  1.02888219E+01
  20   20   11     Cu   29  --   1.13614371E+02  2.76851824E+01  1.38345842E-01  1.02888219E+01
  21   21   12     Zn   30  --   5.86681633E+01  5.68025681E+01  1.54721750E+00  1.05067314E+01
  22   22   13     Zn   30  --   5.86936220E+01  5.68025518E+01  1.45579682E+00  1.05067118E+01
  23   23   14     Zn   30  --   5.76719264E+01  2.79063397E+01  6.23086205E-02  1.04950483E+01
  24   24   14     Zn   30  --   5.76719264E+01  2.79063397E+01  6.23086205E-02  1.04950483E+01
  25   25   15     Cs   55  --   2.07030194E+02  5.26670262E+01 -9.47683760E-01  8.09525046E+00
  26   26   15     Cs   55  --   2.07030194E+02  5.26670262E+01 -9.47683753E-01  8.09525046E+00
  27   27   16     Cs   55  --   2.30017094E+02  5.27312020E+01 -6.03466824E-01  8.08735425E+00
  28   28   16     Cs   55  --   2.30017094E+02  5.27312020E+01 -6.03466815E-01  8.08735425E+00
------------------------------------------------------------------------------------------------
  Sum                            3.03975947E+03  6.98944735E+02 -5.14678300E-10  2.39999995E+02
```

critic2 took 8.4 s, reading the grids included, with 16 threads (AMD EPYC).

The basins hold 240.000 of the cell's 240 valence electrons, and fill 450.45 of its 450.45 Å³. An atom's charge is the valence count that the calculation gives it, less the electrons N in its basin. Its radius is that of a sphere of the basin's volume.

| Site | Atoms | Fractional position | Valence | N | Charge (e) | Volume (Å³) | Radius (Å) |
| --- | --- | --- | --- | --- | --- | --- | --- |
| Cs1 | 2 | 0.750 0.955 0.636 | 9 | 8.095 | +0.905 | 30.68 | 1.94 |
| Cs2 | 2 | 0.250 0.527 0.121 | 9 | 8.087 | +0.913 | 34.09 | 2.01 |
| Zn1 | 1 | 0.500 0.000 0.000 | 12 | 10.507 | +1.493 | 8.69 | 1.28 |
| Zn2 | 1 | 0.000 0.000 0.000 | 12 | 10.507 | +1.493 | 8.70 | 1.28 |
| Zn3 | 2 | 0.250 0.215 0.723 | 12 | 10.495 | +1.505 | 8.55 | 1.27 |
| Cu1 | 1 | 0.500 0.500 0.500 | 11 | 10.370 | +0.630 | 17.82 | 1.62 |
| Cu2 | 1 | 0.000 0.500 0.500 | 11 | 10.370 | +0.630 | 17.85 | 1.62 |
| Cu3 | 2 | 0.750 0.293 0.290 | 11 | 10.289 | +0.711 | 16.84 | 1.59 |
| F1 | 2 | 0.749 0.062 0.359 | 7 | 7.759 | -0.759 | 13.28 | 1.47 |
| F2 | 2 | 0.520 0.711 0.412 | 7 | 7.743 | -0.743 | 13.59 | 1.48 |
| F3 | 2 | 0.752 0.512 0.207 | 7 | 7.753 | -0.753 | 13.86 | 1.49 |
| F4 | 2 | 0.985 0.844 0.158 | 7 | 7.785 | -0.785 | 13.18 | 1.47 |
| F5 | 2 | 0.484 0.156 0.843 | 7 | 7.784 | -0.784 | 13.18 | 1.47 |
| F6 | 2 | 0.750 0.859 0.912 | 7 | 7.798 | -0.798 | 14.00 | 1.50 |
| F7 | 2 | 0.977 0.712 0.414 | 7 | 7.743 | -0.743 | 13.56 | 1.48 |
| F8 | 2 | 0.250 0.836 0.924 | 7 | 7.792 | -0.792 | 13.89 | 1.49 |

For an error bar the charges were found again in r²SCAN with lighter settings: 500 eV, a 2×2×1 mesh, a grid of 90×100×144 points and no rVV10.

```
* Integrated atomic properties
# Integrable properties 1 to 4
# Id   cp   ncp   Name  Z   mult     Volume            Pop             Lap          electrons
  1    1    1      F    9   --   8.95022378E+01  9.72985133E+00 -1.19042067E-01  7.75786408E+00
  2    2    2      F    9   --   9.16326886E+01  9.77522805E+00  9.28877442E-01  7.74175904E+00
  3    3    3      F    9   --   9.34863752E+01  9.75338261E+00  1.23178130E-01  7.75201369E+00
  4    4    3      F    9   --   9.34863752E+01  9.75338261E+00  1.23178132E-01  7.75201369E+00
  5    5    4      F    9   --   8.87574674E+01  9.69379341E+00  7.64851086E-02  7.78416533E+00
  6    6    5      F    9   --   8.87611971E+01  9.69132452E+00  3.85698208E-01  7.78405936E+00
  7    7    4      F    9   --   8.87574674E+01  9.69379341E+00  7.64851084E-02  7.78416533E+00
  8    8    5      F    9   --   8.87611971E+01  9.69132452E+00  3.85698205E-01  7.78405936E+00
  9    9    6      F    9   --   9.42982538E+01  9.75734425E+00  5.27626626E-02  7.79828997E+00
  10   10   6      F    9   --   9.42982538E+01  9.75734425E+00  5.27626626E-02  7.79828997E+00
  11   11   7      F    9   --   9.15081555E+01  9.72323403E+00  8.44778115E-01  7.74233694E+00
  12   12   2      F    9   --   9.16326886E+01  9.77522805E+00  9.28877442E-01  7.74175904E+00
  13   13   7      F    9   --   9.15081555E+01  9.72323403E+00  8.44778114E-01  7.74233694E+00
  14   14   8      F    9   --   9.36450144E+01  9.73685483E+00 -1.35425685E+00  7.79245935E+00
  15   15   8      F    9   --   9.36450144E+01  9.73685483E+00 -1.35425685E+00  7.79245935E+00
  16   16   1      F    9   --   8.95022378E+01  9.72985133E+00 -1.19042067E-01  7.75786408E+00
  17   17   9      Cu   29  --   1.20519228E+02  7.75647847E+01 -1.31010603E+00  1.03734322E+01
  18   18   10     Cu   29  --   1.20678638E+02  7.75647540E+01 -1.67373151E+00  1.03728702E+01
  19   19   11     Cu   29  --   1.13614998E+02  2.70393262E+01 -2.07764893E-01  1.02890458E+01
  20   20   11     Cu   29  --   1.13614998E+02  2.70393262E+01 -2.07764893E-01  1.02890458E+01
  21   21   12     Zn   30  --   5.90139953E+01  8.42605395E+01 -2.45670107E+00  1.05056670E+01
  22   22   13     Zn   30  --   5.90305826E+01  8.42605201E+01 -2.31791499E+00  1.05056425E+01
  23   23   14     Zn   30  --   5.78030773E+01  2.70188807E+01 -1.43428592E-01  1.04940013E+01
  24   24   14     Zn   30  --   5.78030773E+01  2.70188807E+01 -1.43428592E-01  1.04940013E+01
  25   25   15     Cs   55  --   2.07341615E+02  5.06915958E+01 -5.99599162E-01  8.09805545E+00
  26   26   15     Cs   55  --   2.07341615E+02  5.06915958E+01 -5.99599164E-01  8.09805545E+00
  27   27   16     Cs   55  --   2.29907433E+02  5.09345485E+01  3.89153870E+00  8.08714799E+00
  28   28   16     Cs   55  --   2.29907433E+02  5.09345485E+01  3.89153870E+00  8.08714799E+00
------------------------------------------------------------------------------------------------
  Sum                            3.03975947E+03  7.90741327E+02 -8.11457568E-10  2.40000009E+02
```

critic2 took 7.4 s, reading the grids included, with 16 threads (Intel(R) Xeon(R) Processor).

Then they were found with those settings in the hybrid HSE06.

```
       N       E                     dE             d eps       ncg     rms          rms(c)
DAV:   1    -0.145246944139E+03   -0.14525E+03   -0.27771E+00  1740   0.524E+01    0.214E+01
DAV:   2    -0.145291528018E+03   -0.44584E-01   -0.10259E+00  1635   0.813E+00    0.204E+01
DAV:   3    -0.145282236124E+03    0.92919E-02   -0.12057E-01  1875   0.337E+00    0.168E+01
DAV:   4    -0.145282229216E+03    0.69082E-05   -0.19298E-02  1680   0.175E+00    0.129E+01
DAV:   5    -0.145279670556E+03    0.25587E-02   -0.38884E-03   945   0.867E-01    0.980E+00
DAV:   6    -0.145278564884E+03    0.11057E-02   -0.20697E-03   990   0.401E-01    0.746E+00
DAV:   7    -0.145278039715E+03    0.52517E-03   -0.69716E-04   735   0.218E-01    0.565E+00
DAV:   8    -0.145277744118E+03    0.29560E-03   -0.43066E-04   735   0.215E-01    0.430E+00
DAV:   9    -0.145277606939E+03    0.13718E-03   -0.40937E-04   720   0.167E-01    0.328E+00
DAV:  10    -0.145277543454E+03    0.63484E-04   -0.30901E-04   720   0.208E-01    0.251E+00
DAV:  11    -0.145277522230E+03    0.21224E-04   -0.27792E-04   720   0.148E-01    0.193E+00
DAV:  12    -0.145277519343E+03    0.28873E-05   -0.20855E-04   720   0.167E-01    0.149E+00
DAV:  13    -0.145277524183E+03   -0.48400E-05   -0.16575E-04   720   0.131E-01    0.115E+00
DAV:  14    -0.145277532318E+03   -0.81350E-05   -0.12980E-04   720   0.122E-01
   1 F= -.14527753E+03 E0= -.14527753E+03  d E =-.139453E-21
```

```
* Integrated atomic properties
# Integrable properties 1 to 4
# Id   cp   ncp   Name  Z   mult     Volume            Pop             Lap          electrons
  1    1    1      F    9   --   9.01544080E+01  9.74226603E+00 -9.77217004E-02  7.76994327E+00
  2    2    2      F    9   --   9.24182293E+01  9.78657015E+00  8.38894820E-01  7.75339447E+00
  3    3    3      F    9   --   9.41494284E+01  9.76537463E+00 -1.88272436E-01  7.76349919E+00
  4    4    3      F    9   --   9.41494371E+01  9.76537469E+00 -1.88273761E-01  7.76349953E+00
  5    5    4      F    9   --   8.90883893E+01  9.70307777E+00  5.58677296E-01  7.79267953E+00
  6    6    5      F    9   --   8.90906412E+01  9.70060341E+00  8.27349362E-01  7.79257228E+00
  7    7    4      F    9   --   8.90884295E+01  9.70307841E+00  5.58669241E-01  7.79268014E+00
  8    8    5      F    9   --   8.90906272E+01  9.70060307E+00  8.27316898E-01  7.79257169E+00
  9    9    6      F    9   --   9.47998966E+01  9.76701172E+00  6.57021370E-03  7.80714483E+00
  10   10   6      F    9   --   9.47999115E+01  9.76701229E+00  6.57756600E-03  7.80714495E+00
  11   11   7      F    9   --   9.22867981E+01  9.73451180E+00  9.23355709E-01  7.75384872E+00
  12   12   2      F    9   --   9.24182396E+01  9.78657093E+00  8.38900766E-01  7.75339480E+00
  13   13   7      F    9   --   9.22868058E+01  9.73451206E+00  9.23361244E-01  7.75384853E+00
  14   14   8      F    9   --   9.41798618E+01  9.74739674E+00 -1.01340273E+00  7.80215657E+00
  15   15   8      F    9   --   9.41798674E+01  9.74739728E+00 -1.01334904E+00  7.80215713E+00
  16   16   1      F    9   --   9.01543977E+01  9.74226621E+00 -9.77226748E-02  7.76994355E+00
  17   17   9      Cu   29  --   1.18707658E+02  7.75430653E+01 -1.12629114E+00  1.03529669E+01
  18   18   10     Cu   29  --   1.18884051E+02  7.75425481E+01 -1.63174468E+00  1.03524855E+01
  19   19   11     Cu   29  --   1.11881367E+02  2.70299436E+01  7.03016789E-04  1.02822320E+01
  20   20   11     Cu   29  --   1.11881360E+02  2.70299430E+01  7.00164307E-04  1.02822317E+01
  21   21   12     Zn   30  --   5.81752903E+01  8.42409303E+01 -2.70887610E+00  1.04869978E+01
  22   22   13     Zn   30  --   5.81910180E+01  8.42408720E+01 -2.61309048E+00  1.04869394E+01
  23   23   14     Zn   30  --   5.70367386E+01  2.70014683E+01 -1.27521574E-01  1.04768294E+01
  24   24   14     Zn   30  --   5.70367751E+01  2.70014717E+01 -1.27521985E-01  1.04768305E+01
  25   25   15     Cs   55  --   2.07549297E+02  5.06809472E+01 -5.30683949E-01  8.08829205E+00
  26   26   15     Cs   55  --   2.07549253E+02  5.06809480E+01 -5.30657684E-01  8.08829147E+00
  27   27   16     Cs   55  --   2.30265623E+02  5.09254735E+01  2.84204684E+00  8.07771641E+00
  28   28   16     Cs   55  --   2.30265668E+02  5.09254741E+01  2.84200679E+00  8.07771616E+00
------------------------------------------------------------------------------------------------
  Sum                            3.03975947E+03  7.90736712E+02 -8.53256577E-10  2.40000009E+02
```

The error bar is the root of the sum of the squares of the two changes in each element's mean. It covers the settings and the choice between these two functionals, and not the choice of how to divide space.

| Element | First run (e) | Lighter settings (e) | HSE06 (e) | ± |
| --- | --- | --- | --- | --- |
| Cs | +0.909 | +0.907 | +0.917 | 0.010 |
| Zn | +1.499 | +1.500 | +1.518 | 0.018 |
| Cu | +0.671 | +0.669 | +0.683 | 0.014 |
| F | -0.770 | -0.769 | -0.779 | 0.010 |

Hirshfeld's rule divides space otherwise. It shares the density at each point among the atoms in proportion to their free, neutral densities, and usually gives smaller charges. Here it was applied to the smooth valence density of the first run.

```
* Integrated atomic properties
# Integrable properties 1 to 4
# Id   cp   ncp   Name  Z   mult     Volume            Pop             Lap          electrons
  1    1    1      F    9   --   6.18739386E+01  9.28096882E+00 -1.98782334E+00  7.24915150E+00
  2    2    2      F    9   --   6.25711719E+01  9.34580151E+00 -1.93385931E+00  7.22904297E+00
  3    3    3      F    9   --   6.34308301E+01  9.21841538E+00 -1.96742935E+00  7.23781458E+00
  4    4    3      F    9   --   6.34308301E+01  9.21841538E+00 -1.96742935E+00  7.23781458E+00
  5    5    4      F    9   --   6.00779060E+01  9.24233960E+00 -2.09362097E+00  7.25040639E+00
  6    6    5      F    9   --   6.00870700E+01  9.26488885E+00 -2.09432571E+00  7.25028613E+00
  7    7    4      F    9   --   6.00779060E+01  9.24233960E+00 -2.09362097E+00  7.25040639E+00
  8    8    5      F    9   --   6.00870700E+01  9.26488885E+00 -2.09432571E+00  7.25028613E+00
  9    9    6      F    9   --   6.28126347E+01  9.38578618E+00 -2.04869570E+00  7.27297526E+00
  10   10   6      F    9   --   6.28126347E+01  9.38578618E+00 -2.04869570E+00  7.27297526E+00
  11   11   7      F    9   --   6.24565922E+01  9.20117909E+00 -1.92851512E+00  7.22904228E+00
  12   12   2      F    9   --   6.25711719E+01  9.34580151E+00 -1.93385931E+00  7.22904297E+00
  13   13   7      F    9   --   6.24565922E+01  9.20117909E+00 -1.92851512E+00  7.22904228E+00
  14   14   8      F    9   --   6.12983663E+01  9.30742220E+00 -2.09460772E+00  7.24673226E+00
  15   15   8      F    9   --   6.12983663E+01  9.30742220E+00 -2.09460772E+00  7.24673226E+00
  16   16   1      F    9   --   6.18739386E+01  9.28096882E+00 -1.98782334E+00  7.24915150E+00
  17   17   9      Cu   29  --   1.35602638E+02  5.36305547E+01  1.01860802E+00  1.07470944E+01
  18   18   10     Cu   29  --   1.35721055E+02  5.36301940E+01  1.01064662E+00  1.07464368E+01
  19   19   11     Cu   29  --   1.33876362E+02  2.81175479E+01  1.52772204E+00  1.07292848E+01
  20   20   11     Cu   29  --   1.33876362E+02  2.81175479E+01  1.52772204E+00  1.07292848E+01
  21   21   12     Zn   30  --   1.10715244E+02  5.78396016E+01  3.53374165E+00  1.15501990E+01
  22   22   13     Zn   30  --   1.10728782E+02  5.78392699E+01  3.53218668E+00  1.15498601E+01
  23   23   14     Zn   30  --   1.09081670E+02  2.89489229E+01  3.73311064E+00  1.15440878E+01
  24   24   14     Zn   30  --   1.09081670E+02  2.89489229E+01  3.73311064E+00  1.15440878E+01
  25   25   15     Cs   55  --   2.56391879E+02  5.33327621E+01  3.30037698E+00  8.75591264E+00
  26   26   15     Cs   55  --   2.56391879E+02  5.33327621E+01  3.30037698E+00  8.75591264E+00
  27   27   16     Cs   55  --   2.79537455E+02  5.33565229E+01  3.04007606E+00  8.70846579E+00
  28   28   16     Cs   55  --   2.79537455E+02  5.33565229E+01  3.04007606E+00  8.70846579E+00
------------------------------------------------------------------------------------------------
  Sum                            3.03975947E+03  6.98944735E+02  6.55860255E-10  2.39999995E+02
```

critic2 took 21.0 s, reading the grids included, with 16 threads (AMD EPYC).

| Element | Valence | Mean N | Hirshfeld charge (e) | Bader charge (e) |
| --- | --- | --- | --- | --- |
| Cs | 9 | 8.732 | +0.268 | +0.909 |
| Zn | 12 | 11.547 | +0.453 | +1.499 |
| Cu | 11 | 10.738 | +0.262 | +0.671 |
| F | 7 | 7.246 | -0.246 | -0.770 |

The nominal charges are oxidation states that were assumed with the composition, and not calculated, so they need not be this structure's. Against them the mean Bader charges are Cs +0.91 for +1 (91%), Zn +1.50 for +2 (75%), Cu +0.67 for +1 (67%) and F -0.77 for -1 (77%).

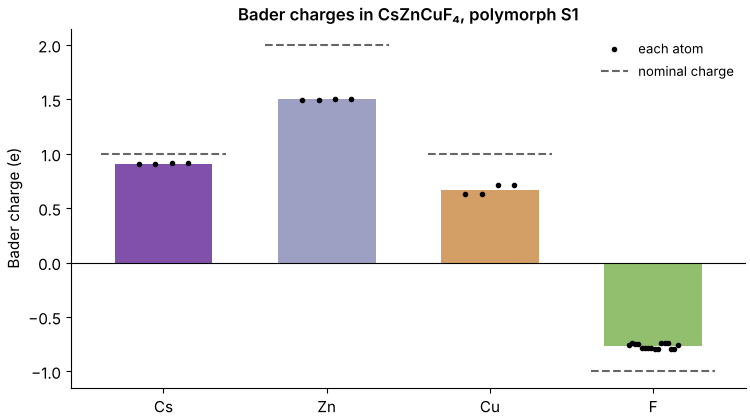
The Bader charge of each atom (dots) and each element's mean (bars), with the assumed nominal charges (dashed).

Neighbours are pairs with no third atom in the sphere that they span, and within 1.2 times either atom's nearest distance, with each distance scaled by the two covalent radii. A contact with under a fifth of the density of the densest one between the same elements is left out, as is one whose line dips twice. Along each pair's straight line the density of all electrons was interpolated, and its least value found. That lies close to the bond critical point of an unbent bond. It is low where closed shells touch, and higher where electrons are shared. Its place divides the distance into two radii.

| Pair | Distance (Å) | In the cell | Least density (e/Å³) | First radius (Å) | Second radius (Å) |
| --- | --- | --- | --- | --- | --- |
| Cu2–F7 | 1.822 | 2 | 0.735 | 0.89 | 0.93 |
| Cu1–F2 | 1.823 | 2 | 0.735 | 0.89 | 0.93 |
| Cu3–F3 | 1.844 | 2 | 0.695 | 0.90 | 0.94 |
| Cu3–F1 | 1.853 | 2 | 0.674 | 0.91 | 0.95 |
| Cu3–F8 | 2.292 | 2 | 0.245 | 1.15 | 1.15 |
| Zn3–F4 | 1.949 | 2 | 0.553 | 0.96 | 0.99 |
| Zn3–F5 | 1.949 | 2 | 0.553 | 0.96 | 0.99 |
| Zn1–F5 | 2.007 | 2 | 0.474 | 0.98 | 1.02 |
| Zn2–F4 | 2.009 | 2 | 0.472 | 0.98 | 1.02 |
| Zn2–F6 | 2.024 | 2 | 0.463 | 0.99 | 1.03 |
| Zn1–F6 | 2.025 | 2 | 0.461 | 0.99 | 1.03 |
| Zn3–F3 | 2.052 | 2 | 0.424 | 1.01 | 1.05 |
| Zn3–F7 | 2.064 | 2 | 0.412 | 1.01 | 1.05 |
| Zn3–F2 | 2.064 | 2 | 0.412 | 1.01 | 1.05 |
| Zn1–F8 | 2.066 | 2 | 0.418 | 1.01 | 1.05 |
| Zn2–F8 | 2.067 | 2 | 0.418 | 1.01 | 1.05 |
| Zn3–F1 | 2.119 | 2 | 0.360 | 1.04 | 1.08 |
| Cu1–Cu3 | 2.945 | 2 | 0.129 | 1.44 | 1.50 |
| Cu2–Cu3 | 2.950 | 2 | 0.128 | 1.45 | 1.50 |
| Cs2–F6 | 2.793 | 2 | 0.155 | 1.56 | 1.23 |
| Cs2–F5 | 2.829 | 2 | 0.143 | 1.58 | 1.24 |
| Cs2–F4 | 2.829 | 2 | 0.142 | 1.58 | 1.24 |
| Cs1–F6 | 2.910 | 2 | 0.121 | 1.63 | 1.28 |
| Cs1–F1 | 2.941 | 2 | 0.112 | 1.65 | 1.29 |
| Cs1–F4 | 2.958 | 2 | 0.109 | 1.66 | 1.30 |
| Cs1–F5 | 2.964 | 2 | 0.108 | 1.66 | 1.30 |
| Cs1–F2 | 3.006 | 2 | 0.094 | 1.68 | 1.32 |
| Cs1–F7 | 3.013 | 2 | 0.093 | 1.69 | 1.33 |
| Cs1–F7 | 3.087 | 2 | 0.085 | 1.73 | 1.36 |
| Cs1–F1 | 3.091 | 2 | 0.084 | 1.73 | 1.36 |
| Cs2–F8 | 3.094 | 2 | 0.082 | 1.73 | 1.36 |
| Cs1–F1 | 3.103 | 2 | 0.083 | 1.74 | 1.37 |
| Cs1–F2 | 3.119 | 2 | 0.080 | 1.75 | 1.37 |
| Cs2–F3 | 3.206 | 2 | 0.066 | 1.80 | 1.41 |
| Cs2–F3 | 3.228 | 2 | 0.063 | 1.81 | 1.42 |
| Cs2–F3 | 3.302 | 2 | 0.052 | 1.85 | 1.45 |
| Cs2–Cs2 | 3.942 | 1 | 0.035 | 1.97 | 1.97 |
| Cs2–Cs2 | 3.946 | 1 | 0.035 | 1.97 | 1.97 |
| Cs1–Cs1 | 4.205 | 1 | 0.022 | 2.10 | 2.10 |
| Cs1–Cs1 | 4.218 | 1 | 0.022 | 2.11 | 2.11 |

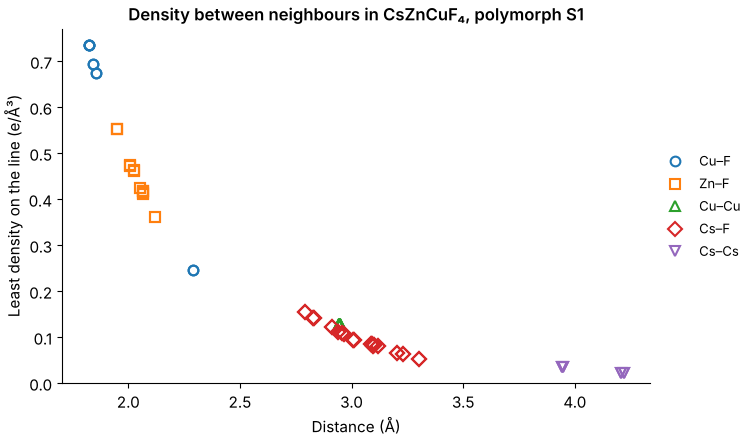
The least electron density on the straight line between each pair of neighbours, against their distance.

This is the density in e/Å³ along the densest contact of each pair of elements, against the share of the way from the first atom to the second.

| Share | Cu–F, 1.82 Å | Zn–F, 1.95 Å | Cu–Cu, 2.94 Å | Cs–F, 2.79 Å | Cs–Cs, 3.94 Å |
| --- | --- | --- | --- | --- | --- |
| 0.15 | 41.8 | 44 | 13 | 23.1 | 4.92 |
| 0.20 | 23.3 | 20.9 | 3.88 | 6.45 | 1.67 |
| 0.25 | 10.9 | 8.85 | 1.34 | 2.44 | 0.867 |
| 0.30 | 4.88 | 3.76 | 0.575 | 1.38 | 0.43 |
| 0.35 | 2.27 | 1.73 | 0.297 | 0.866 | 0.201 |
| 0.40 | 1.21 | 0.923 | 0.187 | 0.529 | 0.093 |
| 0.45 | 0.814 | 0.619 | 0.141 | 0.317 | 0.0476 |
| 0.50 | 0.737 | 0.554 | 0.129 | 0.201 | 0.0355 |
| 0.55 | 0.867 | 0.645 | 0.147 | 0.156 | 0.0476 |
| 0.60 | 1.2 | 0.904 | 0.199 | 0.179 | 0.093 |
| 0.65 | 1.8 | 1.41 | 0.316 | 0.288 | 0.201 |
| 0.70 | 2.8 | 2.29 | 0.603 | 0.553 | 0.43 |
| 0.75 | 4.42 | 3.78 | 1.38 | 1.18 | 0.867 |
| 0.80 | 6.88 | 6.2 | 3.93 | 2.56 | 1.67 |
| 0.85 | 10.1 | 9.59 | 13 | 5.51 | 4.92 |

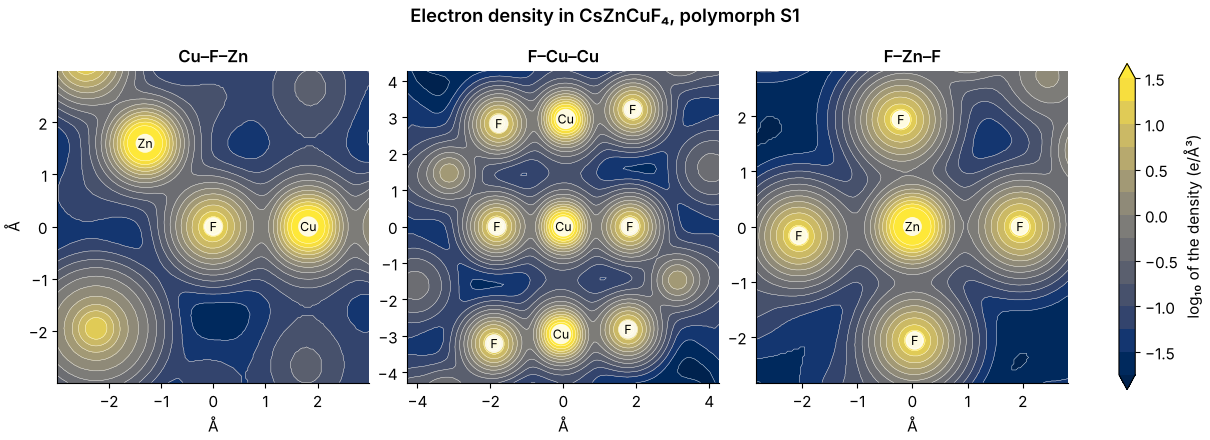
The density of all electrons in planes through Cu–F–Zn, F–Cu–Cu and F–Zn–F, with contours a quarter of a decade apart. Atoms within 0.35 Å of a plane are labelled.

The electron localisation function, ELF, is near 1 where electrons pair, 0.5 in a uniform gas, and near 0 between closed shells. It was found from the smooth valence orbitals on a grid of 40×48×60 points, so it is only qualitative near a nucleus, and means nothing inside the cores. These are its values along the same lines.

| Share | Cu–F | Zn–F | Cu–Cu | Cs–F | Cs–Cs |
| --- | --- | --- | --- | --- | --- |
| 0.25 | 0.01 | 0.03 | 0.24 | 0.87 | 0.91 |
| 0.30 | 0.04 | 0.08 | 0.23 | 0.90 | 0.87 |
| 0.35 | 0.07 | 0.12 | 0.20 | 0.88 | 0.76 |
| 0.40 | 0.09 | 0.14 | 0.19 | 0.81 | 0.41 |
| 0.45 | 0.10 | 0.13 | 0.17 | 0.57 | 0.06 |
| 0.50 | 0.18 | 0.14 | 0.16 | 0.19 | 0.01 |
| 0.55 | 0.41 | 0.30 | 0.20 | 0.06 | 0.06 |
| 0.60 | 0.67 | 0.57 | 0.24 | 0.08 | 0.41 |
| 0.65 | 0.80 | 0.76 | 0.24 | 0.33 | 0.76 |
| 0.70 | 0.81 | 0.82 | 0.26 | 0.65 | 0.87 |
| 0.75 | 0.79 | 0.81 | 0.26 | 0.81 | 0.91 |

| Pair | Mean ELF where the density is least |
| --- | --- |
| Cu–F | 0.13 |
| Zn–F | 0.11 |
| Cu–Cu | 0.16 |
| Cs–F | 0.03 |
| Cs–Cs | 0.01 |

Its maxima above 0.6 that lie over 0.45 Å from every nucleus mark bonding pairs, lone pairs, or the closed outer shell of an anion or a cation. One this close to a heavy atom can lie inside its core. In a void with almost no density the function is unreliable. Those over 0.5 Å beyond the nearest atom's covalent radius aren't listed. This is the highest beside each site.

| Nearest site | ELF | Fractional position | Distance (Å) | Next nearest | Its distance (Å) |
| --- | --- | --- | --- | --- | --- |
| Cs2 | 0.92 | 0.250 0.646 0.150 | 0.89 | F5 | 2.18 |
| Cs1 | 0.91 | 0.250 0.958 0.300 | 0.87 | F4 | 2.30 |
| F2 | 0.86 | 0.475 0.771 0.433 | 0.55 | Cu1 | 2.12 |
| F7 | 0.86 | 0.025 0.771 0.433 | 0.54 | Cu2 | 2.12 |
| F1 | 0.85 | 0.750 0.062 0.417 | 0.58 | Cu3 | 2.16 |
| F8 | 0.85 | 0.750 0.229 0.050 | 0.56 | Zn2 | 2.30 |
| F3 | 0.85 | 0.300 0.500 0.833 | 0.52 | Cu3 | 2.04 |
| F6 | 0.85 | 0.750 0.792 0.933 | 0.55 | Zn1 | 2.23 |
| F5 | 0.85 | 0.550 0.208 0.850 | 0.56 | Zn1 | 2.23 |
| F4 | 0.85 | 0.950 0.208 0.850 | 0.56 | Zn2 | 2.23 |

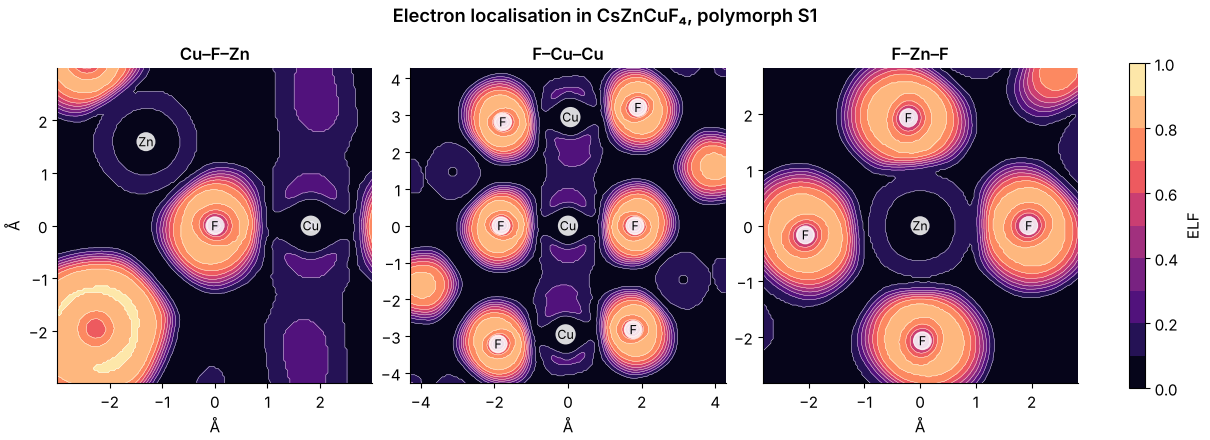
The electron localisation function of the valence electrons in planes through Cu–F–Zn, F–Cu–Cu and F–Zn–F. Atoms within 0.35 Å of a plane are labelled, and values inside their cores mean nothing. Any specks or ragged edges where the density is low are numerical noise.

VASP averages an electron's electrostatic energy in the smooth density over a small sphere round each nucleus. Between atoms of one element, a lower energy tends to bind the core electrons more tightly. It isn't a core level, which also feels exchange and correlation, and the true shape of the atom's own shells inside its sphere. So calculated core levels can split by more or less. These are VASP's values in eV, with the atoms in order of atomic number.

```
 average (electrostatic) potential at core
       1-120.0455       2-120.3986       3-120.1162       4-120.1162       5-119.5758
       6-119.5735       7-119.5758       8-119.5735       9-119.3899      10-119.3899
      11-120.4076      12-120.3986      13-120.4076      14-119.3261      15-119.3261
      16-120.0455      17 -61.7874      18 -61.7907      19 -61.2312      20 -61.2312
      21 -69.6672      22 -69.6701      23 -70.1764      24 -70.1764      25 -74.7590
      26 -74.7590      27 -75.0874      28 -75.0874
```

| Site | Energy at the core (eV) | Below the element's mean (eV) | Madelung potential of the Bader charges (V) | Of the nominal charges (V) |
| --- | --- | --- | --- | --- |
| Cs1 | -74.759 | -0.16 | -7.55 | -8.83 |
| Cs2 | -75.087 | +0.16 | -7.54 | -8.81 |
| Zn1 | -69.667 | -0.26 | -17.42 | -22.54 |
| Zn2 | -69.670 | -0.25 | -17.42 | -22.54 |
| Zn3 | -70.176 | +0.25 | -17.01 | -22.49 |
| Cu1 | -61.787 | +0.28 | -6.06 | -8.76 |
| Cu2 | -61.791 | +0.28 | -6.07 | -8.76 |
| Cu3 | -61.231 | -0.28 | -8.19 | -10.92 |
| F1 | -120.046 | +0.19 | +7.84 | +10.31 |
| F2 | -120.399 | +0.54 | +8.29 | +11.47 |
| F3 | -120.116 | +0.26 | +7.90 | +10.59 |
| F4 | -119.576 | -0.28 | +8.27 | +10.69 |
| F5 | -119.573 | -0.28 | +8.27 | +10.69 |
| F6 | -119.390 | -0.46 | +8.47 | +10.94 |
| F7 | -120.408 | +0.55 | +8.31 | +11.49 |
| F8 | -119.326 | -0.53 | +7.70 | +10.21 |

The Madelung potentials are Ewald sums over point charges at the other nuclei. A higher one binds electrons more tightly, but it leaves out the atom's own charge and the shapes of its neighbours, so it need not follow small shifts. Their energy, E = ½ Σ qV, is -4.47 eV per atom with the Bader charges and -7.64 with the nominal ones.
